# Raman spectra of a single crystal: Tl2GaRhF6, polymorph S1

The nominal charges in Tl2GaRhF6 are Tl +1, Ga +1, Rh +3 and F -1.

The modes are from r²SCAN+rVV10, and the response to a field from r²SCAN, in our DFT code.

A single crystal shows a mode's Raman tensor entry by entry. With the laser polarised along i and the analyser along j, a line's area goes as the square of the entry ij, summed over a degenerate mode's partners, times (ν₀ − ν)⁴ (n + 1)/ν, as in a powder. The tensors are those calculated for the Raman spectrum, in the Cartesian axes of the relaxed cell, and are printed in its log.

The largest area is that of the mode at 208 cm⁻¹ (Ag) in the geometry xx, where the squared entry is 41.4525 Å⁴/amu. With that as 100, at 532 nm and 300 K, the areas are:

| cm⁻¹ | Symmetry | xx | yy | zz | yz | xz | xy |
| --- | --- | --- | --- | --- | --- | --- | --- |
| 24.5 | Ag | 0.8 | 0.4 | 4.3 | 0.4 | 8.4 | 1.6 |
| 34.3 | Ag | 22.2 | 3.5 | 1.4 | 0.6 | 3.5 | 0.0 |
| 37.5 | Ag | 6.4 | 0.0 | 0.6 | 0.7 | 0.0 | 0.3 |
| 40.4 | Ag | 3.2 | 1.4 | 4.7 | 0.1 | 0.0 | 0.0 |
| 44.6 | Ag | 0.0 | 12.7 | 0.0 | 0.2 | 0.1 | 0.0 |
| 47.2 | Ag | 49.1 | 0.2 | 0.2 | 0.1 | 0.7 | 1.4 |
| 54.2 | Ag | 0.2 | 0.5 | 0.3 | 0.0 | 0.1 | 1.9 |
| 56.2 | Ag | 0.6 | 2.7 | 0.2 | 0.2 | 0.1 | 0.8 |
| 62.4 | Ag | 2.8 | 1.1 | 0.1 | 0.9 | 0.1 | 0.4 |
| 66.5 | Ag | 0.9 | 0.9 | 0.4 | 0.9 | 0.1 | 0.1 |
| 75.1 | Ag | 0.0 | 0.0 | 0.5 | 1.0 | 0.6 | 0.3 |
| 77.7 | Ag | 10.1 | 1.4 | 0.3 | 0.6 | 0.1 | 0.5 |
| 80.0 | Ag | 2.0 | 0.0 | 1.8 | 0.1 | 0.1 | 0.3 |
| 97.5 | Ag | 0.1 | 0.1 | 2.0 | 0.0 | 0.2 | 0.8 |
| 106.1 | Ag | 0.8 | 1.7 | 1.9 | 0.1 | 1.2 | 0.1 |
| 116.3 | Ag | 20.8 | 0.3 | 0.4 | 0.1 | 0.1 | 0.5 |
| 122.9 | Ag | 35.0 | 0.2 | 0.4 | 0.3 | 0.0 | 0.2 |
| 124.4 | Ag | 17.9 | 0.0 | 1.1 | 0.0 | 0.4 | 0.4 |
| 131.7 | Ag | 1.2 | 1.7 | 0.5 | 0.1 | 1.1 | 0.6 |
| 140.2 | Ag | 1.1 | 0.5 | 0.0 | 0.0 | 0.4 | 0.3 |
| 141.5 | Ag | 3.5 | 0.0 | 0.1 | 0.0 | 0.2 | 0.2 |
| 153.2 | Ag | 42.0 | 0.3 | 0.0 | 0.1 | 0.2 | 0.2 |
| 168.1 | Ag | 4.2 | 0.2 | 0.0 | 0.0 | 0.1 | 0.8 |
| 172.4 | Ag | 13.3 | 0.1 | 0.1 | 0.0 | 0.0 | 0.1 |
| 189.4 | Ag | 32.2 | 0.0 | 0.0 | 0.4 | 0.5 | 0.2 |
| 208.0 | Ag | 100.0 | 5.5 | 3.0 | 1.7 | 2.2 | 4.4 |
| 222.9 | Ag | 16.0 | 0.2 | 0.2 | 0.1 | 0.0 | 0.2 |
| 228.7 | Ag | 1.9 | 0.0 | 0.3 | 0.2 | 0.1 | 0.0 |
| 234.6 | Ag | 8.3 | 0.0 | 0.5 | 0.0 | 0.4 | 0.0 |
| 240.6 | Ag | 10.9 | 0.3 | 0.2 | 0.0 | 1.0 | 1.9 |
| 243.5 | Ag | 0.1 | 0.0 | 0.0 | 0.0 | 0.0 | 0.0 |
| 255.6 | Ag | 1.9 | 0.4 | 0.0 | 0.2 | 1.0 | 0.2 |
| 257.0 | Ag | 0.5 | 0.1 | 0.0 | 0.0 | 0.5 | 0.0 |
| 267.0 | Ag | 3.4 | 0.0 | 0.6 | 0.0 | 0.1 | 0.4 |
| 270.1 | Ag | 0.1 | 0.2 | 0.0 | 0.2 | 0.3 | 0.0 |
| 276.2 | Ag | 3.4 | 0.1 | 0.0 | 0.0 | 0.7 | 0.3 |
| 297.0 | Ag | 11.1 | 0.0 | 0.1 | 0.3 | 0.2 | 0.6 |
| 313.8 | Ag | 0.3 | 0.1 | 0.1 | 0.2 | 0.2 | 0.0 |
| 315.4 | Ag | 10.9 | 0.1 | 0.2 | 0.2 | 0.0 | 0.0 |
| 321.6 | Ag | 0.0 | 0.3 | 0.0 | 0.0 | 0.2 | 0.0 |
| 327.5 | Ag | 5.8 | 0.7 | 0.0 | 0.2 | 0.0 | 0.2 |
| 336.4 | Ag | 2.2 | 0.1 | 0.2 | 0.4 | 0.9 | 2.2 |
| 342.8 | Ag | 0.1 | 0.1 | 0.1 | 0.1 | 0.3 | 0.3 |
| 362.7 | Ag | 0.7 | 1.2 | 0.0 | 0.1 | 0.0 | 0.2 |
| 372.3 | Ag | 0.0 | 0.1 | 0.1 | 0.0 | 0.0 | 0.0 |
| 390.6 | Ag | 1.4 | 0.0 | 0.1 | 0.5 | 0.2 | 0.1 |
| 425.4 | Ag | 0.0 | 0.0 | 0.0 | 0.0 | 0.0 | 0.0 |
| 438.2 | Ag | 0.2 | 0.1 | 2.6 | 0.0 | 0.4 | 0.0 |
| 448.8 | Ag | 0.5 | 1.0 | 0.1 | 0.0 | 0.4 | 0.2 |
| 459.2 | Ag | 0.1 | 0.7 | 0.8 | 0.0 | 0.0 | 0.1 |
| 514.7 | Ag | 0.1 | 0.2 | 0.5 | 0.0 | 0.0 | 0.0 |
| 536.5 | Ag | 0.0 | 1.6 | 0.4 | 0.1 | 0.2 | 0.3 |
| 567.6 | Ag | 0.0 | 0.1 | 0.2 | 0.0 | 0.0 | 0.0 |
| 574.6 | Ag | 0.4 | 0.0 | 0.1 | 0.0 | 0.0 | 0.0 |

The Raman tensors are static ones, which hold for a laser well below the crystal's electronic transitions. On its k-mesh, r²SCAN+rVV10 gives a gap of 0.97 eV and a smallest direct gap of 0.99 eV. The r²SCAN run for the field gives a gap of 0.98 eV on its own mesh. The laser's 2.33 eV is above every gap calculated here, so the crystal is likely to absorb the light and scatter it resonantly.

These gaps are only a guide to where absorption starts, since semilocal functionals tend to make gaps too small, a k-mesh can miss the band edges, and excitons are left out. The modes' frequencies and symmetries don't depend on the laser, but the strengths are those of scattering far from resonance, and a spectrum measured with this laser may have different ones.

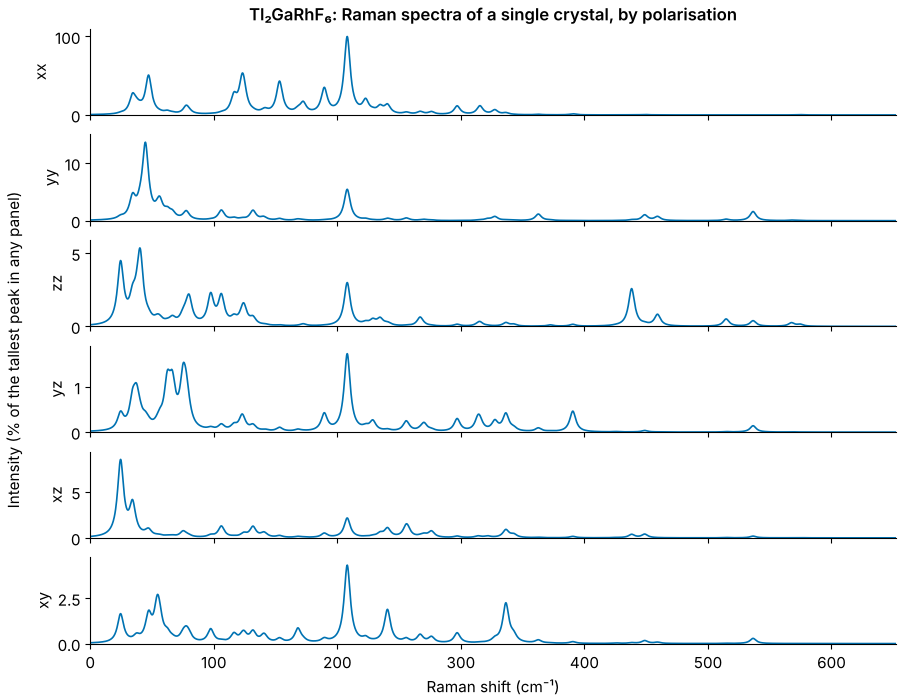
The Raman spectra of a single crystal of polymorph S1 of Tl2GaRhF6 at 532 nm and 300 K, with resonance left out. Each panel's two letters are the Cartesian axes along which the incoming and the scattered light are polarised, and each has its own scale. Lines are drawn 6 cm⁻¹ wide.
